# The statistical mechanics of AlAsXeO5

The nominal charges in AlAsXeO5 are Al +3, As +5, Xe +2 and O -2. This works out the orderings within each of its polymorphs, which polymorph is lowest at each temperature, and whether it would split into other compounds. These energies come from a learned interatomic potential, not from DFT, and are for static structures at zero pressure. Heights are in meV per atom above the lowest state that the search found. A structure is given by its space group, its conventional cell in Å and degrees, and one atom of each site, with its Wyckoff position and fractional coordinates. Wave vectors and meshes refer to the primitive cell that was calculated, which isn't always the one printed. An atom's neighbours are those within 1.2 times the distance of its nearest, with each distance scaled by the two atoms' covalent radii, and any within the sum of those radii.

## Exchanges

The energy in eV to exchange two atoms and relax, from the cheapest to the dearest exchange tried:
In S1, in a cell of 64 atoms: Al with As, 2.15 to 8.36; Al with Xe, 11.28 to 13.13; As with Xe, 15.59 to 15.70.
In S2, in a cell of 64 atoms: Al with As, 4.65 to 8.37; Al with Xe, 11.20 to 12.76; As with Xe, 15.58 to 15.71.
In S3, in a cell of 48 atoms: Al with As, 3.74 to 6.17; Al with Xe, 11.34 to 12.11; As with Xe, 15.42 to 15.67.
In S4, in a cell of 64 atoms: Al with As, 4.64 to 8.34; Al with Xe, 11.94 to 13.23; As with Xe, 15.64 to 15.68.
In S5, in a cell of 48 atoms: Al with As, 3.74 to 6.16; Al with Xe, 11.28 to 12.24; As with Xe, 12.33 to 15.61.
In S6, in a cell of 64 atoms: Al with As, 4.64 to 8.37; Al with Xe, 10.05 to 15.08; As with Xe, 15.60 to 15.71.
In S7, in a cell of 64 atoms: Al with As, 2.15 to 8.36; Al with Xe, 10.07 to 12.71; As with Xe, 15.59 to 15.71.
In S8, in a cell of 64 atoms: Al with As, 2.16 to 8.35; Al with Xe, 10.12 to 15.10; As with Xe, 15.57 to 15.67.
In S9, in a cell of 64 atoms: Al with As, 2.16 to 8.36; Al with Xe, 10.04 to 14.96; As with Xe, 15.59 to 15.71.
In S10, in a cell of 64 atoms: Al with As, 4.66 to 8.36; Al with Xe, 10.84 to 14.93; As with Xe, 15.58 to 15.78.
In S11, in a cell of 64 atoms: Al with As, 4.66 to 8.36; Al with Xe, 11.20 to 15.76; As with Xe, 15.60 to 15.73.
In S12, in a cell of 64 atoms: Al with As, 4.66 to 8.40; Al with Xe, 11.92 to 15.08; As with Xe, 15.62 to 15.71.

## Competing phases

37 phases of these elements were relaxed in the same potential. They are known or predicted structures, some with an element swapped. The lowest mixture of them with the composition AlAsXeO5, by shares of the atoms, with formation energies in eV per atom:
0.1250 of Xe (Fm-3m), -0.0001
0.7500 of AlAsO4 (P3221), -2.2996
0.1250 of O2 (C2/m), -0.0002
The mixture's formation energy is -1.7247 and that of the lowest state of AlAsXeO5 is -1.6911 eV per atom, so the crystal lies 33.6 meV/atom above the mixture at 0 K, without zero-point energy. At 0 K in this potential, AlAsXeO5 is unstable against decomposition into Xe, AlAsO4 and O2. A competing phase that the list lacks would raise that height.

Other phases, with the space group that each started in, its formation energy in eV per atom and its height in meV per atom above that mixture's plane, which isn't unique, as the mixture has fewer phases than elements:
As2O5 (P212121) -1.311, 0
Xe (P63/mmc) 0.000, 0
As2O5 (P43212) -1.310, 0
As2O5 (P41212) -1.310, 0
O2 (P41212) 0.001, +1
AlAsO4 (Cmmm) -2.299, +1
AlAsO4 (I-4) -2.281, +19
AsO2 (Pnma) -1.330, +199
Al2O3 (R-3c) -3.459, +225
AsO2 (C2/c) -1.282, +247
Al2O3 (C2/m) -3.433, +251
Al2O3 (Pna21) -3.430, +254
AsO2 (C2/c) -1.248, +281
Al4As2O9 (Pbam) -2.758, +309
AlAsO3 (R-3) -2.403, +356
As4O7 (P21/c) -1.303, +365
Al5O8 (P63mc) -3.167, +375
As2O3 (Fd-3m) -1.346, +489
As2O3 (P21/c) -1.339, +496
As2O3 (P21/c) -1.336, +499
As (R-3m) 0.000, +4587
As (Cmce) 0.004, +4591
As (Pm-3m) 0.123, +4710
AlAs (F-43m) -0.642, +6256
AlAs (P63mc) -0.635, +6264
Al (Fm-3m) 0.000, +9210
Al (P63/mmc) 0.014, +9224
Al (P63/mmc) 0.035, +9245
Al (Im-3m) 0.105, +9315

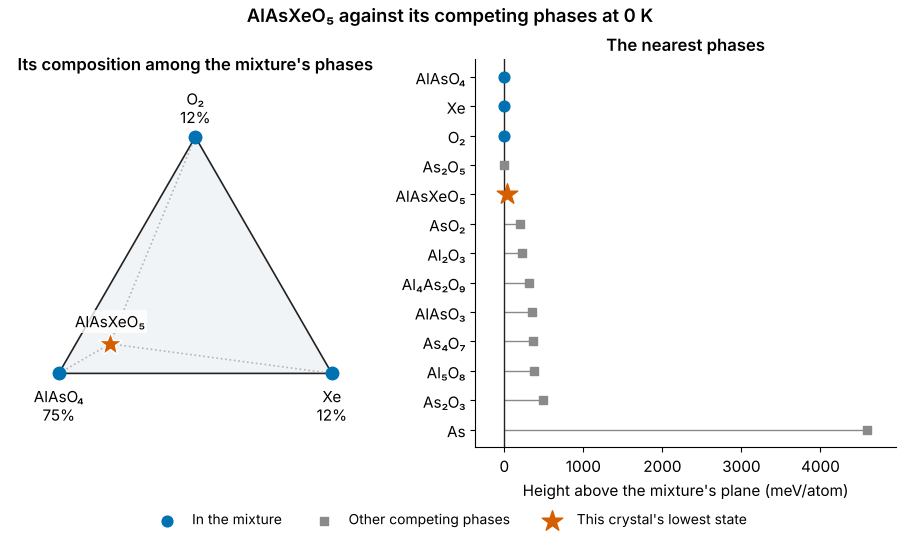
At 0 K the lowest state of AlAsXeO5 lies 33.6 meV/atom above the lowest mixture of the competing phases that were tried, which by shares of the atoms is 75% AlAsO4, 12% Xe and 12% O2. On the right, the lowest form of each nearby phase is set against a plane through the mixture's energies. With fewer phases than elements that plane isn't unique, so the other phases' heights depend on its choice.

## The polymorphs against temperature

A polymorph is one ordered structure, or one framework with all its orderings, and states of nearly the same structure count as one. Its free energy is its static energy, with the free energy of its own orderings if it has any, plus harmonic vibrations, which for a framework are interpolated between those of up to three orderings. The symmetry copies of a framework's lowest ordering don't count as entropy in it. Polymorphs don't mix: at each temperature the crystal takes the one of lowest free energy. The harmonic estimate flatters floppy frameworks, above all when hot, and knows nothing of melting. Orderings are worked out for only a few frameworks at most, so any other polymorph has no entropy of mixing, and its free energy is an upper bound.

The polymorphs in order of free energy at 300 K, with the space group (at a tolerance of its own, so it can differ from the other tables') and the volume in Å³/atom of the lowest state, and the energy in meV per atom above the products: static, and then the free energy at 100, 300, 600 and 900 K:
S16, P1, 20.94: +34.4; +36.1, +69.1, +126.4, +181.6 (its lowest state is S9)
S17, Cm, 20.91: +34.7; +36.3, +69.1, +126.3, +181.4
S36, P1, 21.29: +35.1; +36.6, +69.4, +126.4, +181.4
S7, P-1, 20.93: +34.3; +36.2, +69.6, +127.5, +183.4
S32, P1, 21.23: +35.0; +36.6, +69.6, +127.0, +182.2
S15, P1, 20.78: +34.6; +36.3, +69.6, +127.4, +183.1
S6, P1, 20.93: +34.3; +36.2, +69.6, +127.7, +183.6
S14, P1, 20.81: +34.5; +36.3, +69.6, +127.5, +183.2
S3, R-3m, 20.82: +34.2; +36.0, +69.7, +128.0, +184.1
S12, P1, 20.72: +34.4; +36.3, +69.7, +127.8, +183.8
S24, P1, 20.96: +34.9; +36.7, +69.9, +127.6, +183.2
S33, P1, 20.81: +35.0; +36.7, +69.9, +127.5, +183.0
S13, P1, 20.46: +34.5; +36.5, +70.1, +128.5, +184.7
S4, C2/m, 20.80: +34.2; +36.4, +70.4, +129.4, +186.2
S5, C2/m, 20.79: +34.2; +36.4, +70.5, +129.6, +186.6
S1, P1, 19.93: +33.6; +36.0, +70.7, +130.6, +188.3
S2, C2/m, 19.95: +33.7; +36.1, +70.7, +130.6, +188.3
S8, P1, 20.31: +34.4; +36.6, +70.9, +130.3, +187.5
S123, P1, 21.44: +45.2; +44.3, +72.6, +123.0, +171.3 (soft modes, so its free energy is rough)
S113, P1, 21.35: +44.1; +43.8, +73.0, +125.0, +174.8 (soft modes, so its free energy is rough)
S114, P1, 21.05: +44.1; +43.9, +73.2, +125.2, +175.1 (soft modes, so its free energy is rough)
S147, P1, 22.15: +47.2; +45.9, +73.3, +122.3, +169.2 (soft modes, so its free energy is rough)
S120, P1, 21.60: +45.1; +44.6, +73.4, +124.7, +173.8 (soft modes, so its free energy is rough)
S116, P1, 21.29: +44.4; +44.1, +73.4, +125.4, +175.3 (soft modes, so its free energy is rough)
S111, P1, 21.06: +43.7; +43.6, +73.4, +126.2, +176.8 (soft modes, so its free energy is rough)
S119, P1, 21.55: +44.9; +44.5, +73.5, +125.0, +174.3 (soft modes, so its free energy is rough)
S139, P1, 22.07: +46.5; +45.6, +73.6, +123.6, +171.6 (soft modes, so its free energy is rough)
S118, P1, 21.14: +44.8; +44.5, +73.9, +125.9, +175.8 (soft modes, so its free energy is rough)
S121, P1, 21.38: +45.1; +44.8, +74.0, +125.9, +175.7 (soft modes, so its free energy is rough)
S148, P1, 22.16: +47.3; +46.3, +74.2, +124.1, +171.8 (soft modes, so its free energy is rough)
S142, P1, 21.88: +46.6; +46.0, +74.7, +125.7, +174.6 (soft modes, so its free energy is rough)
S157, P1, 22.41: +48.3; +47.4, +75.8, +126.3, +174.7 (soft modes, so its free energy is rough)
S161, P1, 23.69: +49.3; +48.4, +76.5, +126.6, +174.5 (soft modes, so its free energy is rough)
S163, P1, 23.33: +50.2; +49.1, +76.9, +126.5, +174.0 (soft modes, so its free energy is rough)
S164, P1, 25.38: +51.2; +50.2, +77.9, +127.5, +175.0 (soft modes, so its free energy is rough)
S109, Cm, 23.54: +42.7; +44.9, +79.1, +138.3, +195.3 (vibrations borrowed from the most alike state)
S352, P-1, 22.99: +59.5; +57.1, +82.1, +128.0, +171.8 (soft modes, so its free energy is rough)

Would AlAsXeO5 split into other compounds? At each temperature in K, its lowest polymorph, that polymorph's free energy in meV per atom above the products', so that it splits where this is positive, and the reaction:
0 (static): S1, +33.6; AlAsXeO5 → Xe + AlAsO4 + O (as solid O2)
100: S1, +36.0; 2 AlAsXeO5 → 2 Xe + 2 AlAsO4 + O2 (gas)
200: S16, +49.2; 2 AlAsXeO5 → 2 Xe (gas) + 2 AlAsO4 + O2 (gas)
300: S16, +69.1; 2 AlAsXeO5 → 2 Xe (gas) + 2 AlAsO4 + O2 (gas)
450: S17, +98.1; 2 AlAsXeO5 → 2 Xe (gas) + 2 AlAsO4 + O2 (gas)
600: S147, +122.3; 2 AlAsXeO5 → 2 Xe (gas) + 2 AlAsO4 + O2 (gas)
750: S147, +146.0; 2 AlAsXeO5 → 2 Xe (gas) + 2 AlAsO4 + O2 (gas)
900: S147, +169.2; 2 AlAsXeO5 → 2 Xe (gas) + 2 AlAsO4 + O2 (gas)

In this potential, at 100 K AlAsXeO5 is unstable, and would split into AlAsO4, Xe and O2 gas; at 200, 300, 450, 600, 750 and 900 K it is unstable, and would split into AlAsO4, O2 gas and Xe gas. The products are the lowest mixture of the competing phases at each temperature, as ordered harmonic solids or ideal gases at 1 bar. There are no liquids, so a temperature at which a gas appears is rough. They form no solid solutions, which flatters a hot crystal. Nothing here says how fast it would split.

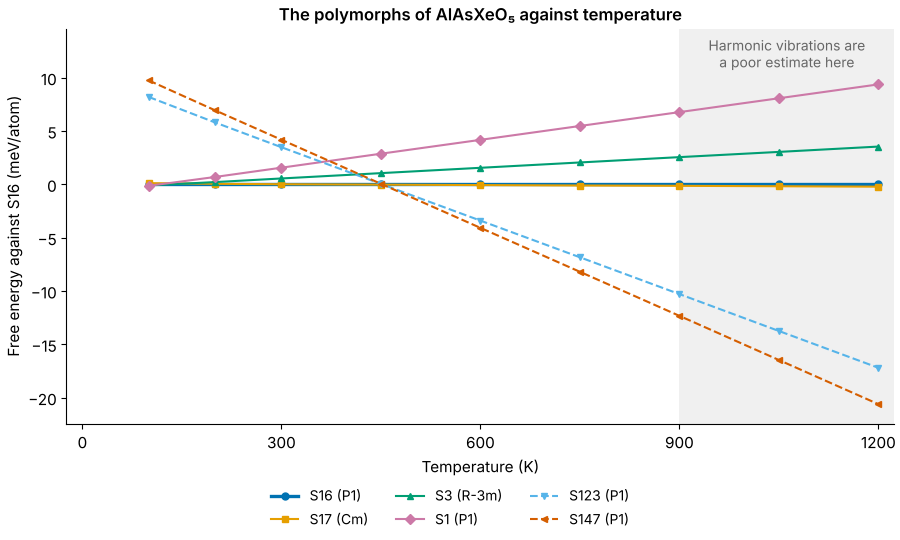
The free energies of the 6 polymorphs that come nearest to the lowest at some temperature up to 900 K, each with harmonic vibrations and any orderings of its own. The lowest is S1 at 100 K, S16 from 200 to 300 K, S17 at 450 K and S147 from 600 to 900 K. The next is S17 at 300 K, 0.0 meV/atom higher, and S123 at 900 K, 2.0 meV/atom higher. Dashed lines are rough: S123 and S147 owe much to soft modes, where the harmonic estimate is poor.

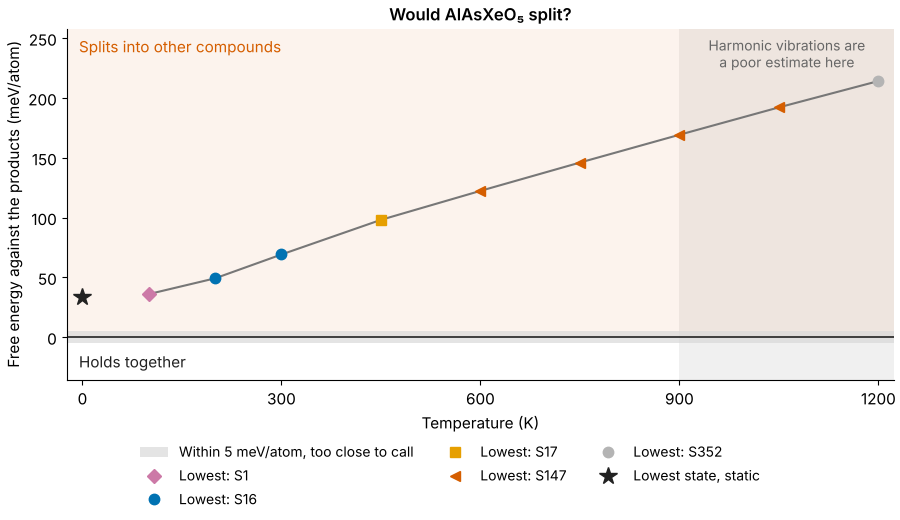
The free energy of the lowest polymorph against the lowest products at each temperature, in the learned potential with harmonic vibrations on both sides. It lies at +69.1 meV/atom at 300 K and +169.2 at 900 K. S147 owes much to soft modes, where the harmonic estimate is poor. The products are AlAsO4, O2 gas and Xe gas at 300 K, and the same at 900 K. They form no solid solutions, and nothing is allowed to melt.
